# Polymorphs under pressure: KRb4Mg9Au4H27, polymorph F1

DFT here is VASP in r²SCAN+rVV10.

The nominal charges in KRb4Mg9Au4H27 are K +1, Rb +1, Mg +2, Au +1 and H -1.

## The polymorphs of KRb4Mg9Au4H27 under pressure

Pressure favours the denser polymorph, since its free energy rises at a rate equal to its volume. All are counted from F1, which has the lowest free energy at 300 K among those calculated in DFT, though it need not have the lowest static energy. To first order, one that lies ΔF above it and differs in volume by ΔV overtakes it at P = −ΔF/ΔV, where one GPa times one Å³ is 6.2415 meV. The static energy ΔE gives a second estimate, without vibrations or the orderings' entropy.

No new runs are needed for this. A static energy is that of the polymorph's lowest state, as it was relaxed for the ranking in r²SCAN+rVV10, with no spin–orbit coupling, and a volume is the mean over its states by their shares at 300 K. The free energies are those of the polymorphs' ranking, which adds the learned potential's harmonic vibrations and the orderings' entropy to DFT's energies. A relaxation settles a volume only roughly, so a ΔV within a chosen 0.5%, here 0.074 Å³/atom, is taken to leave the crossing unresolved.

| polymorph | volume (Å³/atom) | ΔV (Å³/atom) | ΔF at 300 K (meV/atom) | static ΔE (meV/atom) | crossing at 300 K (GPa) | static crossing (GPa) |
| --- | --- | --- | --- | --- | --- | --- |
| F1 | 14.775 | 0.000 | 0.00 | 0.00 | — | — |
| S4 | 14.627 | -0.148 | +0.19 | -0.86 | 0.21 | already lower |
| S5 | 14.828 | +0.053 | +0.67 | +0.69 | unresolved | unresolved |
| S8 | 14.803 | +0.028 | +0.76 | -0.04 | unresolved | unresolved |
| S9 | 14.625 | -0.150 | +0.84 | +0.72 | 0.90 | 0.77 |
| S16 | 14.545 | -0.230 | +1.83 | +1.72 | 1.27 | 1.20 |
| S12 | 14.749 | -0.026 | +2.48 | +1.49 | unresolved | unresolved |
| S15 | 15.013 | +0.238 | +2.82 | +3.03 | none | none |
| S395 | 14.397 | -0.378 | +6.28 | +11.53 | 2.66 | above 4.6 |
| S142 | 15.974 | +1.199 | +8.48 | +10.72 | none | none |
| S119 | 16.092 | +1.317 | +8.52 | +10.60 | none | none |
| S1025 | 14.106 | -0.669 | +16.43 | +22.92 | 3.93 | above 4.6 |
| S680 | 16.817 | +2.042 | +19.45 | +21.37 | none | none |

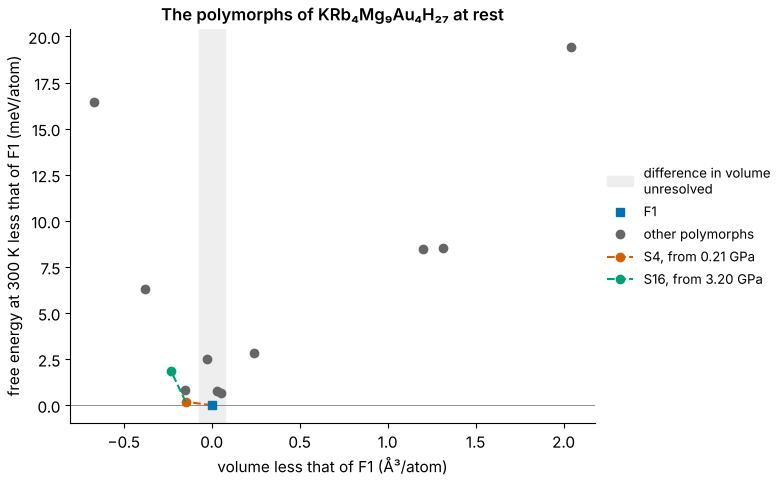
Each polymorph's free energy at 300 K against its static volume, both counted from those of F1. Pressure favours the points to the left. A dashed line leads to each polymorph that takes over, and its steepness is proportional to the pressure at which it does.

First order neglects that two polymorphs may compress differently, so it holds only at a pressure that is small beside the bulk modulus. That of F1's main ordering is 23.0 GPa, and the order is followed to a fifth of it, 4.6 GPa. At 300 K, S4 takes over from F1 at 0.19/(0.148 × 6.2415) = 0.21 GPa. Moving their difference in volume by 0.074 either way makes that 0.14 to 0.41 GPa, and each meV per atom of error in their free energies moves it by 1.08 GPa. At 300 K, S16 takes over from S4 at 1.64/(0.082 × 6.2415) = 3.20 GPa. Moving their difference in volume by 0.074 either way makes that 1.68 to above 4.6 GPa, and each meV per atom of error in their free energies moves it by 1.95 GPa. Allowing for a volume that is up to 0.074 Å³/atom smaller than calculated, S9 might overtake S4 below 3.20 GPa. Allowing for a volume that is up to 0.074 Å³/atom smaller than calculated, S395 and S1025 might overtake S16 below 4.6 GPa. A takeover at over about a twelfth of the bulk modulus can be far off in first order, or not happen at all. The less dense polymorph is often the softer, so the difference in volume shrinks under pressure, which no range here covers.

### How far to trust it

The thermal terms are the learned potential's and harmonic, which is poor for a polymorph with soft modes, and nothing here measures their error. The volumes are static ones at rest, so thermal expansion is left out. Only polymorphs that were calculated in DFT are compared, so a denser one that is high at rest would be missed, and so would decomposition into other compounds.
